# Phonon polaritons: TiSi3PbSe9, polymorph F2

The nominal charges in TiSi3PbSe9 are Ti +4, Si +4, Pb +2 and Se -2.

The state of this polymorph that was run is F2-1.

The modes are from r²SCAN+rVV10, and the response to a field from r²SCAN, in our DFT code.

Light and a polar vibration of the same frequency mix into a phonon polariton. Its wave vector is k = 2πν√ε(ν), where ε(ν) is ε∞ plus each mode's S/(ν₀² − ν²). The strengths S follow from the Born charges and the modes, and are printed in the log of the infrared spectrum.

With ε∞ of 9.348, 6.733 and 7.242 along x, y and z, and without damping, these give the following. A dash marks a negative permittivity, at which no wave travels. Only the diagonal is used, which is approximate in a crystal of this low symmetry.

| cm⁻¹ | ε xx | ε yy | ε zz | k/2π along x, y, z's fields (cm⁻¹) |
| --- | --- | --- | --- | --- |
| 10.4 | 17.93 | 10.88 | 12.13 | 44 34 36 |
| 20.4 | 18.43 | 11.50 | 12.77 | 88 69 73 |
| 30.4 | 20.37 | 13.16 | 15.59 | 137 110 120 |
| 40.4 | -210.99 | -84.43 | -182.63 | – – – |
| 50.4 | 15.94 | 45.04 | 16.36 | 201 338 204 |
| 60.4 | 17.24 | -1.07 | 14.25 | 251 – 228 |
| 70.4 | 17.55 | 5.22 | 8.26 | 295 161 202 |
| 80.4 | 14.90 | 6.44 | 9.88 | 310 204 253 |
| 90.4 | 18.74 | 9.38 | 8.42 | 391 277 262 |
| 100.4 | 20.43 | 9.53 | 9.41 | 454 310 308 |
| 110.4 | 14.18 | 4.38 | 10.51 | 416 231 358 |
| 120.4 | -32.62 | -4.88 | 5.48 | – – 282 |
| 130.4 | 35.84 | 7.55 | 11.74 | 781 358 447 |
| 140.4 | 22.25 | 8.19 | 5.74 | 662 402 336 |
| 150.4 | -21.18 | 3.49 | -2.06 | – 281 – |
| 160.4 | 33.00 | 8.15 | 4.21 | 921 458 329 |
| 170.4 | 47.98 | 7.53 | 7.23 | 1180 468 458 |
| 180.4 | -20.30 | 7.13 | 8.95 | – 482 540 |
| 190.4 | 11.31 | 7.69 | 10.14 | 640 528 606 |
| 200.4 | -79.15 | 7.76 | 6.58 | – 558 514 |
| 210.4 | -2.25 | 8.34 | 10.38 | – 608 678 |
| 220.4 | 24.97 | 11.16 | 13.56 | 1101 736 812 |
| 230.4 | -3.16 | 8.75 | 12.85 | – 681 826 |
| 240.4 | 4.43 | 11.64 | 17.52 | 506 820 1006 |
| 250.4 | -11.38 | -39.24 | -82.81 | – – – |
| 260.4 | 5.07 | 3.33 | 1.25 | 587 475 291 |
| 270.4 | 6.81 | 5.32 | 5.26 | 706 624 620 |
| 280.4 | 7.99 | 6.12 | 6.94 | 792 694 739 |
| 290.4 | 9.05 | 6.64 | 8.12 | 874 748 828 |
| 300.4 | 10.29 | 7.16 | 9.44 | 964 804 923 |
| 310.4 | 12.60 | 7.70 | 12.59 | 1102 862 1101 |
| 320.4 | 5.71 | 4.07 | -1.71 | 765 646 – |
| 330.4 | 12.20 | 6.56 | 6.98 | 1154 846 873 |
| 340.4 | 18.16 | 7.23 | 8.88 | 1451 915 1014 |
| 350.4 | 486.09 | 26.16 | 10.61 | 7725 1792 1141 |
| 360.4 | 1.73 | 7.18 | 13.47 | 474 966 1323 |
| 370.4 | 5.47 | 7.62 | 23.60 | 866 1023 1800 |
| 380.4 | 5.35 | 8.14 | -20.53 | 880 1085 – |
| 390.4 | 10.13 | 9.80 | 1.08 | 1242 1222 405 |
| 400.4 | 9.33 | 3.13 | 5.97 | 1223 708 979 |
| 410.4 | -6.48 | 8.01 | -7.78 | – 1162 – |
| 420.4 | 10.70 | 12.67 | 1.49 | 1375 1497 512 |
| 430.4 | -1.82 | -0.34 | 3.45 | – – 800 |
| 440.4 | 3.10 | 4.58 | 3.73 | 775 942 851 |
| 450.4 | 4.75 | 6.04 | 4.96 | 982 1107 1003 |
| 460.4 | 5.63 | 7.56 | 5.97 | 1093 1266 1125 |
| 470.4 | 6.60 | 16.77 | 8.89 | 1208 1926 1403 |
| 480.4 | 7.44 | 2.51 | 20.39 | 1310 761 2169 |
| 490.4 | 6.43 | 4.00 | 2.85 | 1243 981 828 |
| 500.4 | 6.78 | 4.79 | 4.34 | 1303 1096 1042 |
| 510.4 | 7.02 | 5.19 | 4.90 | 1352 1162 1130 |
| 520.4 | 7.20 | 5.43 | 5.23 | 1397 1212 1190 |
| 530.4 | 7.36 | 5.60 | 5.45 | 1439 1255 1239 |
| 540.4 | 7.49 | 5.73 | 5.63 | 1479 1293 1282 |
| 550.4 | 7.61 | 5.83 | 5.77 | 1518 1329 1322 |
| 560.4 | 7.71 | 5.91 | 5.88 | 1556 1362 1359 |
| 570.4 | 7.80 | 5.98 | 5.98 | 1593 1394 1395 |
| 580.4 | 7.88 | 6.03 | 6.06 | 1630 1426 1429 |
| 590.4 | 7.96 | 6.08 | 6.14 | 1666 1456 1463 |
| 600.4 | 8.03 | 6.13 | 6.20 | 1701 1486 1495 |

Where some of the whole tensor's principal values are negative and others positive the crystal is hyperbolic, and guides light on cones. These are the ranges over which the number of negative values stays the same, leaving out those narrower than 3 cm⁻¹:

| From (cm⁻¹) | To (cm⁻¹) | Signs |
| --- | --- | --- |
| 40 | 44 | one principal value negative |
| 176 | 185 | one principal value negative |
| 199 | 203 | one principal value negative |
| 206 | 213 | one principal value negative |
| 226 | 232 | one principal value negative |
| 249 | 267 | one principal value negative |
| 318 | 323 | one principal value negative |
| 351 | 360 | one principal value negative |
| 377 | 385 | one principal value negative |
| 385 | 392 | one principal value negative |
| 408 | 416 | one principal value negative |
| 418 | 422 | one principal value negative |
| 425 | 433 | one principal value negative |
| 473 | 479 | one principal value negative |

A flat face binds a surface polariton near where ε rises through −1, and a small sphere resonates where it rises through −2. Taking each axis as if it were isotropic, and leaving out crossings that lie within 1 cm⁻¹ of a mode with strength along that axis:

| Axis | ε = −1 (cm⁻¹) | ε = −2 (cm⁻¹) |
| --- | --- | --- |
| x | 42, 185, 211, 252, 319, 359, 363, 412, 431 | 41, 185, 211, 252, 319, 359, 411, 430 |
| y | 62, 255, 319, 399, 430, 477 | 254, 399, 429, 477 |
| z | 42, 258, 321, 388, 413, 419, 426 | 42, 257, 320, 384, 388, 412, 419 |

With a break of under 0.5 cm⁻¹ taken as none, the widest band in which ε is under −1 is 175.8–184.9 cm⁻¹ along x, 249.5–254.7 cm⁻¹ along y and 249.5–258.0 cm⁻¹ along z. Such a band can end within 1 cm⁻¹ of a mode, and so at a crossing that the table leaves out.

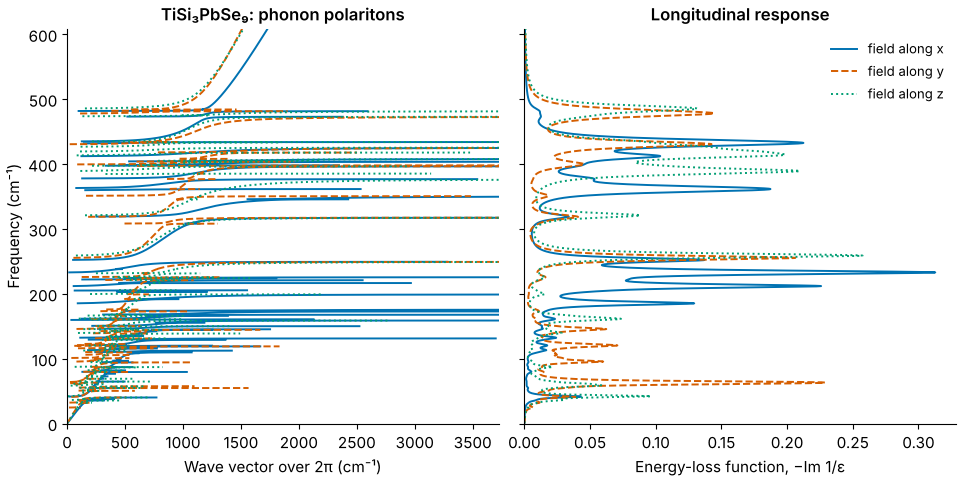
Left: the dispersion of light in polymorph F2 of TiSi3PbSe9, without damping, for a field along each Cartesian axis. No wave travels where a curve is missing. Right: the energy-loss function with the assumed widths, which peaks at the longitudinal frequencies.

The widest ranges over which it is hyperbolic without a break, on a grid with steps of 0.10 cm⁻¹, are 249–267, 176–185 and 351–360 cm⁻¹.
